# Infrared spectrum and reflectivity: Ca3Sc2P4O16, polymorph F1

The nominal charges in Ca3Sc2P4O16 are Ca +2, Sc +3, P +5 and O -2.

The state of this polymorph that was run is F1-1.

## The lines

A vibration absorbs infrared light if it moves charge. Its dipole p is the sum over the atoms of the Born charge times the mass-weighted eigenvector over the root of the mass. The modes are from r²SCAN+rVV10 and the Born charges from r²SCAN, both in our DFT code. A line's strength, averaged over directions, is 974.88 |p|² in km/mol of cells, with p in e/√amu. For the strongest, at 1035 cm⁻¹ (A), that is 974.88 × 3.27792 = 3195.6 km/mol, or 1597.8 for each of the cell's 2 formula units.

| cm⁻¹ | µm | Symmetry | Strength (km/mol per formula unit) | Share of all (%) | Share along x, y, z (%) | Kinetic energy and motion |
| --- | --- | --- | --- | --- | --- | --- |
| 52.0 | 192.2 | A | 17.6 | 0.1 | 94 5 0 | O 63%, Ca 19% |
| 76.4 | 131.0 | A | 5.02 | 0.0 | 95 0 5 | O 44%, Ca 26%, P 16% |
| 80.1 | 124.9 | A | 4.70 | 0.0 | 17 79 4 | O 44%, Ca 29%, P 18% |
| 86.6 | 115.5 | A | 5.73 | 0.0 | 75 21 4 | O 49%, Ca 20%, P 17% |
| 93.3 | 107.2 | A | 34.6 | 0.2 | 0 5 94 | O 47%, P 21%, Sc 18%; shifts PO₄ groups |
| 96.1 | 104.0 | A | 6.25 | 0.0 | 79 10 11 | O 55%, Ca 16% |
| 102.9 | 97.2 | A | 3.12 | 0.0 | 53 43 4 | O 67%, Ca 17% |
| 106.5 | 93.9 | A | 6.20 | 0.0 | 5 25 70 | O 73%, P 16% |
| 112.1 | 89.2 | A | 15.6 | 0.1 | 64 31 5 | O 48%, Ca 22%, Sc 17% |
| 114.7 | 87.2 | A | 5.36 | 0.0 | 11 33 56 | O 61%, Ca 16% |
| 121.0 | 82.7 | A | 3.63 | 0.0 | 97 1 2 | O 53%, Ca 26% |
| 124.0 | 80.6 | A | 16.4 | 0.1 | 15 85 0 | O 66%, Ca 18% |
| 128.5 | 77.9 | A | 25.4 | 0.1 | 33 65 2 | O 55%, Ca 29% |
| 131.7 | 75.9 | A | 7.62 | 0.0 | 72 9 19 | O 57%, Ca 21% |
| 136.1 | 73.5 | A | 9.55 | 0.0 | 0 7 93 | O 41%, Ca 40% |
| 140.7 | 71.1 | A | 19.4 | 0.1 | 7 13 80 | O 61%, Ca 18% |
| 142.4 | 70.2 | A | 28.8 | 0.1 | 2 77 21 | O 47%, Ca 36% |
| 146.8 | 68.1 | A | 16.8 | 0.1 | 0 44 55 | O 51%, Ca 24%, P 16% |
| 157.2 | 63.6 | A | 13.7 | 0.1 | 82 11 7 | O 45%, Ca 41% |
| 160.1 | 62.5 | A | 22.2 | 0.1 | 4 21 75 | O 57%, Ca 19% |
| 161.5 | 61.9 | A | 32.9 | 0.2 | 8 74 18 | O 56%, Ca 28% |
| 165.2 | 60.5 | A | 15.6 | 0.1 | 30 58 12 | O 60%, Ca 28% |
| 166.8 | 60.0 | A | 44.1 | 0.2 | 11 73 16 | O 63%, Ca 19% |
| 169.1 | 59.1 | A | 10.6 | 0.1 | 58 13 29 | O 64%, Ca 21% |
| 175.3 | 57.0 | A | 4.88 | 0.0 | 8 72 20 | O 59%, Ca 25% |
| 176.4 | 56.7 | A | 44.2 | 0.2 | 52 27 21 | O 66%, Ca 24% |
| 181.3 | 55.2 | A | 8.78 | 0.0 | 13 73 14 | O 59%, Ca 26% |
| 185.1 | 54.0 | A | 74.4 | 0.4 | 74 3 23 | O 52%, Ca 31% |
| 185.3 | 54.0 | A | 13.9 | 0.1 | 20 75 5 | O 59%, Ca 28% |
| 189.8 | 52.7 | A | 76.2 | 0.4 | 1 22 77 | O 57%, Ca 21% |
| 195.1 | 51.2 | A | 2.07 | 0.0 | 41 17 42 | O 66%, Ca 20% |
| 196.9 | 50.8 | A | 1.58 | 0.0 | 13 26 61 | O 73%; turns PO₄ groups |
| 198.4 | 50.4 | A | 42.8 | 0.2 | 4 24 72 | O 52%, Ca 32% |
| 202.6 | 49.4 | A | 0.767 | 0.0 | 3 26 71 | O 64%, Ca 16% |
| 204.8 | 48.8 | A | 62.0 | 0.3 | 47 4 49 | O 65%, Ca 16% |
| 208.2 | 48.0 | A | 103 | 0.5 | 50 39 11 | O 63%, Ca 19% |
| 212.4 | 47.1 | A | 32.0 | 0.2 | 0 88 12 | O 47%, Ca 33% |
| 216.3 | 46.2 | A | 87.7 | 0.4 | 94 5 1 | O 61%, Ca 18% |
| 218.7 | 45.7 | A | 48.8 | 0.2 | 30 12 58 | O 55%, Sc 19%, Ca 18% |
| 218.9 | 45.7 | A | 42.6 | 0.2 | 35 34 31 | O 60%, Ca 19% |
| 223.3 | 44.8 | A | 37.8 | 0.2 | 41 29 30 | O 62%, Ca 23% |
| 228.4 | 43.8 | A | 96.1 | 0.5 | 3 64 33 | O 53%, Ca 26% |
| 231.5 | 43.2 | A | 34.3 | 0.2 | 96 3 1 | O 61%, Ca 28% |
| 234.3 | 42.7 | A | 23.7 | 0.1 | 37 44 19 | O 56%, Ca 22% |
| 238.2 | 42.0 | A | 118 | 0.6 | 20 76 4 | O 59%, Ca 25% |
| 241.8 | 41.4 | A | 60.6 | 0.3 | 0 79 21 | O 54%, Ca 31% |
| 246.1 | 40.6 | A | 5.63 | 0.0 | 93 5 2 | O 55%, Ca 24% |
| 247.9 | 40.3 | A | 62.8 | 0.3 | 0 89 11 | O 54%, Ca 20%, Sc 17% |
| 254.8 | 39.2 | A | 83.2 | 0.4 | 7 33 60 | O 54%, Ca 29% |
| 258.0 | 38.8 | A | 53.4 | 0.3 | 46 2 53 | O 54%, Ca 29% |
| 258.7 | 38.7 | A | 221 | 1.1 | 48 43 9 | O 51%, Ca 27%, Sc 16% |
| 262.9 | 38.0 | A | 89.1 | 0.4 | 10 8 82 | O 52%, Ca 30% |
| 264.7 | 37.8 | A | 18.2 | 0.1 | 36 57 7 | O 58%, Sc 20% |
| 267.0 | 37.5 | A | 29.7 | 0.1 | 45 22 33 | O 55%, Ca 25%, Sc 16% |
| 268.8 | 37.2 | A | 17.0 | 0.1 | 33 1 66 | O 46%, Ca 30%, Sc 17% |
| 273.8 | 36.5 | A | 52.1 | 0.3 | 55 45 0 | O 50%, Ca 29% |
| 279.5 | 35.8 | A | 203 | 1.0 | 28 67 5 | O 48%, Ca 37% |
| 283.5 | 35.3 | A | 276 | 1.3 | 70 0 30 | O 55%, Sc 24% |
| 286.4 | 34.9 | A | 175 | 0.8 | 6 22 71 | O 55%, Ca 21%, Sc 20% |
| 290.0 | 34.5 | A | 167 | 0.8 | 85 8 7 | O 48%, Ca 32% |
| 292.2 | 34.2 | A | 8.42 | 0.0 | 27 22 50 | O 51%, Ca 28%, Sc 16% |
| 297.3 | 33.6 | A | 29.4 | 0.1 | 7 89 4 | O 46%, Ca 36% |
| 305.9 | 32.7 | A | 324 | 1.6 | 91 7 1 | O 51%, Sc 22%, Ca 20% |
| 310.0 | 32.3 | A | 12.6 | 0.1 | 3 69 28 | O 56%, Ca 21%, Sc 17% |
| 315.0 | 31.7 | A | 267 | 1.3 | 53 25 21 | O 53%, Sc 30% |
| 324.1 | 30.9 | A | 221 | 1.1 | 5 44 51 | O 44%, Ca 24%, Sc 23% |
| 326.5 | 30.6 | A | 743 | 3.6 | 19 5 76 | Sc 45%, O 43% |
| 333.1 | 30.0 | A | 149 | 0.7 | 19 38 42 | Ca 44%, O 33%, Sc 20% |
| 338.2 | 29.6 | A | 60.3 | 0.3 | 14 74 11 | O 46%, Sc 34% |
| 340.0 | 29.4 | A | 459 | 2.2 | 31 11 58 | O 50%, Sc 33% |
| 347.6 | 28.8 | A | 282 | 1.4 | 54 46 0 | O 47%, Sc 42% |
| 367.0 | 27.2 | A | 89.2 | 0.4 | 16 72 11 | O 49%, Sc 39% |
| 381.4 | 26.2 | A | 431 | 2.1 | 1 87 12 | O 56%, Sc 28% |
| 385.0 | 26.0 | A | 111 | 0.5 | 43 19 38 | O 56%, Sc 31% |
| 389.5 | 25.7 | A | 28.4 | 0.1 | 65 15 21 | O 66%, Sc 21% |
| 396.6 | 25.2 | A | 36.3 | 0.2 | 22 78 0 | O 89%; bends PO₄ groups |
| 400.7 | 25.0 | A | 11.3 | 0.1 | 35 23 41 | O 96%; bends PO₄ groups |
| 409.7 | 24.4 | A | 91.8 | 0.4 | 1 8 92 | O 89%; bends PO₄ groups |
| 414.6 | 24.1 | A | 32.3 | 0.2 | 0 34 66 | O 88%; bends PO₄ groups |
| 424.7 | 23.5 | A | 17.3 | 0.1 | 47 53 0 | O 94%; bends PO₄ groups |
| 437.2 | 22.9 | A | 7.58 | 0.0 | 1 9 90 | O 83%; bends PO₄ groups |
| 440.0 | 22.7 | A | 73.9 | 0.4 | 15 67 18 | O 76%; bends PO₄ groups |
| 443.6 | 22.5 | A | 0.895 | 0.0 | 50 50 0 | O 89%; bends PO₄ groups |
| 457.2 | 21.9 | A | 91.8 | 0.4 | 13 87 0 | O 89%; bends PO₄ groups |
| 459.4 | 21.8 | A | 33.4 | 0.2 | 6 36 58 | O 96%; bends PO₄ groups |
| 463.6 | 21.6 | A | 36.9 | 0.2 | 90 7 3 | O 92%; bends PO₄ groups |
| 470.3 | 21.3 | A | 46.1 | 0.2 | 2 11 87 | O 92%; bends PO₄ groups |
| 470.8 | 21.2 | A | 17.6 | 0.1 | 11 87 1 | O 89%; bends PO₄ groups |
| 476.8 | 21.0 | A | 25.2 | 0.1 | 0 3 97 | O 87%; bends PO₄ groups |
| 478.3 | 20.9 | A | 34.3 | 0.2 | 9 60 31 | O 91%; bends PO₄ groups |
| 489.8 | 20.4 | A | 16.8 | 0.1 | 24 24 52 | O 88%; bends PO₄ groups |
| 528.1 | 18.9 | A | 162 | 0.8 | 0 89 11 | O 72%, P 27%; bends PO₄ groups |
| 538.2 | 18.6 | A | 38.8 | 0.2 | 0 49 51 | O 72%, P 26%; bends PO₄ groups |
| 545.5 | 18.3 | A | 64.5 | 0.3 | 57 42 0 | O 68%, P 30%; bends PO₄ groups |
| 546.2 | 18.3 | A | 27.2 | 0.1 | 80 17 3 | O 70%, P 27%; bends PO₄ groups |
| 548.3 | 18.2 | A | 46.8 | 0.2 | 37 10 52 | O 74%, P 23%; bends PO₄ groups |
| 550.2 | 18.2 | A | 57.0 | 0.3 | 48 15 38 | O 70%, P 29%; bends PO₄ groups |
| 556.7 | 18.0 | A | 35.4 | 0.2 | 53 26 21 | O 71%, P 26%; bends PO₄ groups |
| 558.2 | 17.9 | A | 26.0 | 0.1 | 21 40 38 | O 71%, P 27%; bends PO₄ groups |
| 565.9 | 17.7 | A | 36.1 | 0.2 | 0 27 73 | O 73%, P 24%; bends PO₄ groups |
| 574.4 | 17.4 | A | 13.5 | 0.1 | 24 28 48 | O 70%, P 27%; bends PO₄ groups |
| 575.3 | 17.4 | A | 124 | 0.6 | 84 8 9 | O 70%, P 27%; bends PO₄ groups |
| 582.9 | 17.2 | A | 55.0 | 0.3 | 18 41 41 | O 75%, P 23%; bends PO₄ groups |
| 586.1 | 17.1 | A | 5.53 | 0.0 | 42 20 37 | O 72%, P 26%; bends PO₄ groups |
| 588.6 | 17.0 | A | 39.7 | 0.2 | 1 87 12 | O 67%, P 29%; bends PO₄ groups |
| 603.4 | 16.6 | A | 206 | 1.0 | 8 28 64 | O 70%, P 26%; bends PO₄ groups |
| 606.4 | 16.5 | A | 54.5 | 0.3 | 89 1 10 | O 72%, P 25%; bends PO₄ groups |
| 610.9 | 16.4 | A | 49.1 | 0.2 | 25 27 48 | O 73%, P 24%; bends PO₄ groups |
| 615.6 | 16.2 | A | 19.2 | 0.1 | 84 13 3 | O 70%, P 26%; bends PO₄ groups |
| 622.8 | 16.1 | A | 65.5 | 0.3 | 2 35 63 | O 73%, P 23%; bends PO₄ groups |
| 625.9 | 16.0 | A | 59.0 | 0.3 | 81 18 0 | O 74%, P 23%; bends PO₄ groups |
| 627.8 | 15.9 | A | 166 | 0.8 | 6 23 72 | O 74%, P 23%; bends PO₄ groups |
| 644.8 | 15.5 | A | 45.5 | 0.2 | 38 4 58 | O 75%, P 19%; bends PO₄ groups |
| 653.9 | 15.3 | A | 16.2 | 0.1 | 72 1 27 | O 77%, P 19%; bends PO₄ groups |
| 660.4 | 15.1 | A | 28.3 | 0.1 | 85 3 12 | O 74%, P 20%; bends PO₄ groups |
| 919.8 | 10.9 | A | 332 | 1.6 | 78 22 0 | O 75%, P 24%; stretches P–O |
| 931.8 | 10.7 | A | 364 | 1.8 | 97 1 2 | O 68%, P 32%; stretches P–O out of phase |
| 959.0 | 10.4 | A | 541 | 2.6 | 24 72 4 | O 77%, P 23%; stretches P–O |
| 966.4 | 10.3 | A | 65.9 | 0.3 | 0 11 89 | O 98%; stretches P–O symmetrically |
| 980.7 | 10.2 | A | 844 | 4.1 | 6 18 76 | O 82%, P 18%; stretches P–O |
| 984.1 | 10.2 | A | 615 | 3.0 | 60 21 19 | O 80%, P 19%; stretches P–O |
| 986.1 | 10.1 | A | 284 | 1.4 | 37 55 8 | O 84%, P 16%; stretches P–O |
| 991.2 | 10.1 | A | 126 | 0.6 | 36 1 63 | O 89%; stretches P–O |
| 991.6 | 10.1 | A | 486 | 2.4 | 16 54 30 | O 77%, P 23%; stretches P–O |
| 995.7 | 10.0 | A | 178 | 0.9 | 37 47 16 | O 74%, P 26%; stretches P–O |
| 998.7 | 10.0 | A | 264 | 1.3 | 29 0 70 | O 91%; stretches P–O |
| 1006.3 | 9.9 | A | 1198 | 5.8 | 0 7 93 | O 65%, P 35%; stretches P–O out of phase |
| 1007.8 | 9.9 | A | 984 | 4.8 | 0 99 1 | O 66%, P 33%; stretches P–O out of phase |
| 1013.2 | 9.9 | A | 204 | 1.0 | 3 60 37 | O 74%, P 26%; stretches P–O |
| 1018.5 | 9.8 | A | 250 | 1.2 | 76 24 0 | O 63%, P 37%; stretches P–O out of phase |
| 1021.4 | 9.8 | A | 340 | 1.6 | 0 86 14 | O 74%, P 25%; stretches P–O |
| 1023.7 | 9.8 | A | 405 | 2.0 | 7 88 5 | O 68%, P 32%; stretches P–O out of phase |
| 1026.1 | 9.7 | A | 499 | 2.4 | 94 0 6 | O 61%, P 38%; stretches P–O out of phase |
| 1034.9 | 9.7 | A | 1598 | 7.7 | 34 26 40 | O 61%, P 38%; stretches P–O out of phase |
| 1045.4 | 9.6 | A | 353 | 1.7 | 17 68 15 | O 59%, P 40%; stretches P–O out of phase |
| 1048.8 | 9.5 | A | 508 | 2.5 | 71 14 15 | O 60%, P 40%; stretches P–O out of phase |
| 1057.7 | 9.5 | A | 57.5 | 0.3 | 4 3 94 | O 59%, P 40%; stretches P–O out of phase |
| 1060.4 | 9.4 | A | 27.3 | 0.1 | 67 2 31 | O 60%, P 40%; stretches P–O out of phase |
| 1065.6 | 9.4 | A | 252 | 1.2 | 76 7 16 | O 65%, P 35%; stretches P–O out of phase |
| 1079.4 | 9.3 | A | 345 | 1.7 | 47 52 1 | O 62%, P 38%; stretches P–O out of phase |
| 1091.1 | 9.2 | A | 425 | 2.1 | 79 7 14 | O 58%, P 42%; stretches P–O out of phase |
| 1100.2 | 9.1 | A | 324 | 1.6 | 42 17 41 | O 58%, P 42%; stretches P–O out of phase |
| 1122.7 | 8.9 | A | 355 | 1.7 | 3 8 89 | O 59%, P 41%; stretches P–O out of phase |
| 1128.1 | 8.9 | A | 99.7 | 0.5 | 69 0 31 | O 60%, P 40%; stretches P–O out of phase |
| 1143.2 | 8.7 | A | 185 | 0.9 | 31 17 51 | O 61%, P 38%; stretches P–O out of phase |
| 1154.4 | 8.7 | A | 42.5 | 0.2 | 53 39 8 | O 59%, P 40%; stretches P–O out of phase |
| 1169.4 | 8.6 | A | 52.7 | 0.3 | 1 15 84 | O 60%, P 40%; stretches P–O out of phase |

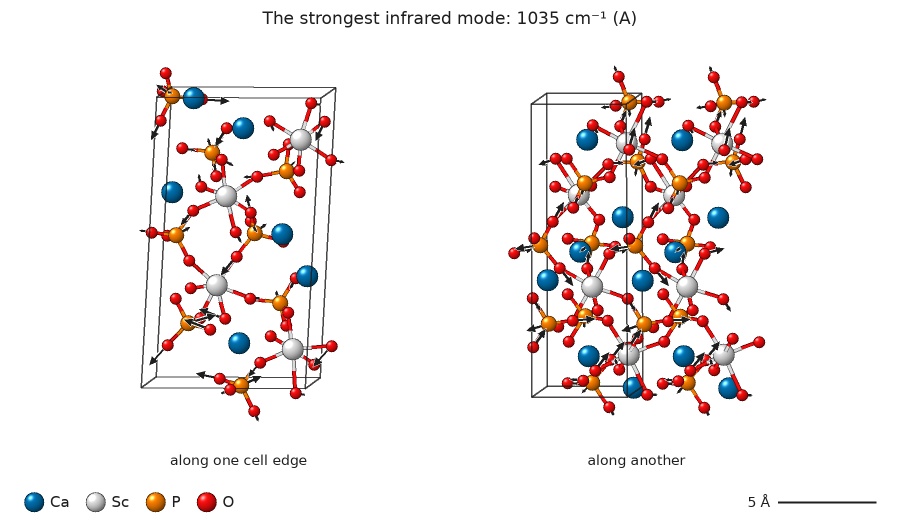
The strongest infrared mode of polymorph F1 of Ca3Sc2P4O16, at 1035 cm⁻¹ (A). Its kinetic energy and motion: O 61%, P 38%; stretches P–O out of phase. The arrows give the atoms' displacements, much enlarged and seen along two edges of the cell. Those under 15% of the largest are left out.

## The spectrum

A line's oscillator tensor is S(αβ) = 4π(e²/4πε₀) p(α) p(β)/V, with e²/4πε₀ = 14.400 eV Å and V = 632.61 Å³, times 521.47² to put it in cm⁻². With ε∞, from the permittivity's run, in the last row:

| cm⁻¹ | S xx | yy | zz | yz | xz | xy |
| --- | --- | --- | --- | --- | --- | --- |
| 52.0 | 2657 | 148 | 10 | 39 | 166 | 627 |
| 76.4 | 758 | 1 | 42 | -7 | 178 | -31 |
| 80.1 | 129 | 588 | 33 | 138 | -65 | -275 |
| 86.6 | 689 | 189 | 36 | -82 | -158 | 361 |
| 93.3 | 13 | 295 | 5215 | -1241 | -263 | 62 |
| 96.1 | 784 | 103 | 111 | -107 | 295 | -284 |
| 102.9 | 263 | 215 | 20 | -65 | 72 | -238 |
| 106.5 | 50 | 243 | 696 | 412 | 186 | 110 |
| 112.1 | 1586 | 774 | 131 | 318 | -455 | -1108 |
| 114.7 | 95 | 280 | 480 | 367 | -214 | -164 |
| 121.0 | 559 | 8 | 12 | 10 | -81 | -68 |
| 124.0 | 393 | 2226 | 0 | -1 | 0 | -935 |
| 128.5 | 1338 | 2629 | 80 | -458 | -327 | 1875 |
| 131.7 | 878 | 110 | 227 | -158 | -447 | 311 |
| 136.1 | 3 | 100 | 1420 | -378 | -70 | 19 |
| 140.7 | 205 | 402 | 2483 | -999 | 714 | -287 |
| 142.4 | 71 | 3554 | 969 | -1856 | 261 | -501 |
| 146.8 | 13 | 1187 | 1482 | 1327 | 140 | 126 |
| 157.2 | 1795 | 232 | 151 | -187 | -521 | 645 |
| 160.1 | 142 | 749 | 2652 | 1409 | 614 | 326 |
| 161.5 | 426 | 3890 | 937 | -1909 | -632 | 1288 |
| 165.2 | 739 | 1441 | 311 | 669 | 479 | 1032 |
| 166.8 | 755 | 5132 | 1150 | 2429 | -931 | -1968 |
| 169.1 | 981 | 216 | 494 | -327 | 696 | -460 |
| 175.3 | 60 | 562 | 158 | 298 | -97 | -183 |
| 176.4 | 3695 | 1903 | 1448 | -1660 | -2313 | 2652 |
| 181.3 | 181 | 1026 | 195 | -447 | -188 | 431 |
| 185.1 | 8823 | 341 | 2708 | -962 | 4888 | -1736 |
| 185.3 | 449 | 1659 | 110 | 426 | -222 | -863 |
| 189.8 | 146 | 2635 | 9374 | 4970 | 1170 | 620 |
| 195.1 | 134 | 57 | 139 | -89 | -137 | 88 |
| 196.9 | 33 | 65 | 155 | -100 | 71 | -46 |
| 198.4 | 269 | 1665 | 4898 | 2856 | -1147 | -669 |
| 202.6 | 4 | 32 | 86 | 53 | -19 | -11 |
| 204.8 | 4635 | 363 | 4898 | 1333 | 4765 | 1297 |
| 208.2 | 8212 | 6369 | 1864 | 3446 | -3913 | -7232 |
| 212.4 | 6 | 4501 | 605 | -1650 | 61 | -166 |
| 216.3 | 13174 | 699 | 125 | 295 | 1281 | 3034 |
| 218.7 | 2375 | 927 | 4486 | 2040 | -3264 | -1484 |
| 218.9 | 2378 | 2330 | 2090 | 2207 | -2230 | -2354 |
| 223.3 | 2484 | 1734 | 1808 | -1771 | 2119 | -2075 |
| 228.4 | 485 | 9795 | 5048 | -7032 | 1564 | -2179 |
| 231.5 | 5261 | 152 | 64 | -98 | 580 | -894 |
| 234.3 | 1413 | 1665 | 702 | 1081 | -996 | -1534 |
| 238.2 | 3726 | 14273 | 786 | -3348 | 1711 | -7292 |
| 241.8 | 9 | 7596 | 2062 | -3958 | 138 | -266 |
| 246.1 | 837 | 48 | 14 | -26 | -107 | 200 |
| 247.9 | 0 | 8878 | 1150 | -3195 | 3 | -9 |
| 254.8 | 880 | 4392 | 8009 | -5931 | -2654 | 1966 |
| 258.0 | 3886 | 156 | 4473 | -835 | 4169 | -778 |
| 258.7 | 16891 | 15037 | 3317 | -7062 | -7485 | 15937 |
| 262.9 | 1458 | 1171 | 11590 | 3684 | 4111 | 1307 |
| 264.7 | 1043 | 1656 | 203 | -579 | 460 | -1314 |
| 267.0 | 2115 | 1066 | 1564 | 1291 | 1818 | 1501 |
| 268.8 | 895 | 32 | 1782 | -238 | -1263 | 169 |
| 273.8 | 4559 | 3758 | 0 | 29 | -32 | -4139 |
| 279.5 | 8979 | 21675 | 1784 | -6218 | -4002 | 13951 |
| 283.5 | 30939 | 16 | 13141 | 453 | 20164 | 695 |
| 286.4 | 1813 | 6180 | 20008 | 11120 | 6022 | 3347 |
| 290.0 | 22807 | 2017 | 1897 | -1956 | -6578 | 6783 |
| 292.2 | 366 | 300 | 677 | -451 | 498 | -331 |
| 297.3 | 348 | 4166 | 171 | 844 | -244 | -1204 |
| 305.9 | 47181 | 3740 | 737 | 1661 | 5898 | 13283 |
| 310.0 | 66 | 1385 | 559 | -880 | 192 | -301 |
| 315.0 | 22694 | 10758 | 9082 | -9884 | -14356 | 15625 |
| 324.1 | 1675 | 15493 | 18086 | 16739 | -5505 | -5095 |
| 326.5 | 22819 | 5931 | 89804 | 23079 | -45268 | -11633 |
| 333.1 | 4618 | 9121 | 10024 | -9562 | -6804 | 6490 |
| 338.2 | 1388 | 7167 | 1070 | 2769 | -1219 | -3154 |
| 340.0 | 22895 | 7902 | 42480 | -18321 | 31186 | -13451 |
| 347.6 | 24269 | 20588 | 136 | -1670 | 1814 | -22352 |
| 367.0 | 2330 | 10300 | 1598 | -4057 | -1929 | 4899 |
| 381.4 | 698 | 59734 | 8385 | 22380 | 2420 | 6459 |
| 385.0 | 7592 | 3429 | 6633 | -4769 | 7096 | -5102 |
| 389.5 | 2934 | 658 | 933 | -783 | -1655 | 1389 |
| 396.6 | 1294 | 4491 | 1 | -70 | 37 | -2410 |
| 400.7 | 637 | 419 | 749 | -560 | 691 | -517 |
| 409.7 | 104 | 1128 | 13414 | 3890 | -1179 | -342 |
| 414.6 | 6 | 1738 | 3414 | -2435 | 139 | -99 |
| 424.7 | 1296 | 1460 | 6 | 91 | -86 | -1375 |
| 437.2 | 7 | 108 | 1094 | 344 | -87 | -28 |
| 440.0 | 1744 | 7887 | 2167 | 4134 | 1944 | 3709 |
| 443.6 | 71 | 72 | 0 | 4 | -4 | -71 |
| 457.2 | 1842 | 12737 | 69 | -937 | 356 | -4844 |
| 459.4 | 325 | 1902 | 3098 | 2428 | -1004 | -787 |
| 463.6 | 5273 | 426 | 186 | 282 | -991 | -1498 |
| 470.3 | 145 | 825 | 6381 | -2294 | -963 | 346 |
| 470.8 | 321 | 2444 | 37 | 300 | -109 | -886 |
| 476.8 | 4 | 104 | 3910 | -638 | 120 | -20 |
| 478.3 | 497 | 3268 | 1713 | -2366 | -923 | 1275 |
| 489.8 | 636 | 643 | 1399 | -949 | 944 | -640 |
| 528.1 | 25 | 23010 | 2866 | -8121 | 270 | -764 |
| 538.2 | 0 | 3005 | 3179 | -3091 | 14 | -14 |
| 545.5 | 5914 | 4374 | 4 | -129 | 150 | -5086 |
| 546.2 | 3480 | 724 | 130 | 307 | -672 | -1587 |
| 548.3 | 2796 | 755 | 3924 | -1721 | -3312 | 1453 |
| 550.2 | 4327 | 1337 | 3435 | -2143 | 3855 | -2405 |
| 556.7 | 2988 | 1460 | 1198 | 1322 | 1892 | 2088 |
| 558.2 | 889 | 1680 | 1588 | -1633 | -1188 | 1222 |
| 565.9 | 5 | 1563 | 4199 | -2562 | -138 | 84 |
| 574.4 | 521 | 594 | 1037 | 785 | 735 | 556 |
| 575.3 | 16555 | 1533 | 1684 | -1607 | 5279 | -5038 |
| 582.9 | 1582 | 3614 | 3578 | -3596 | -2379 | 2391 |
| 586.1 | 374 | 177 | 330 | 242 | -352 | -258 |
| 588.6 | 40 | 5539 | 763 | -2056 | -174 | 468 |
| 603.4 | 2512 | 9240 | 21180 | 13990 | 7295 | 4818 |
| 606.4 | 7745 | 98 | 853 | -289 | 2570 | -872 |
| 610.9 | 1957 | 2134 | 3736 | 2824 | 2704 | 2044 |
| 615.6 | 2570 | 406 | 85 | 185 | -466 | -1022 |
| 622.8 | 210 | 3706 | 6538 | -4922 | -1171 | 882 |
| 625.9 | 7670 | 1717 | 33 | -238 | -503 | 3629 |
| 627.8 | 1497 | 6025 | 18939 | 10682 | -5325 | -3004 |
| 644.8 | 2762 | 324 | 4181 | -1165 | -3398 | 947 |
| 653.9 | 1870 | 30 | 687 | 144 | -1133 | -238 |
| 660.4 | 3819 | 155 | 542 | 289 | -1438 | -768 |
| 919.8 | 41253 | 11608 | 98 | -1068 | -2014 | 21883 |
| 931.8 | 56393 | 637 | 1100 | -837 | -7877 | 5995 |
| 959.0 | 20890 | 62119 | 3311 | 14342 | 8317 | 36023 |
| 966.4 | 15 | 1189 | 9312 | 3327 | 372 | 133 |
| 980.7 | 8726 | 23650 | 102230 | -49170 | 29867 | -14365 |
| 984.1 | 58907 | 20337 | 18889 | -19599 | -33357 | 34612 |
| 986.1 | 16558 | 24867 | 3822 | -9749 | 7955 | -20291 |
| 991.2 | 7225 | 207 | 12607 | -1617 | 9544 | -1224 |
| 991.6 | 12764 | 41872 | 22986 | -31024 | 17129 | -23118 |
| 995.7 | 10636 | 13258 | 4506 | -7729 | 6923 | -11875 |
| 998.7 | 12301 | 161 | 29654 | 2188 | 19099 | 1409 |
| 1006.3 | 272 | 12996 | 177903 | 48084 | 6951 | 1879 |
| 1007.8 | 376 | 155615 | 1042 | 12735 | 626 | 7646 |
| 1013.2 | 1049 | 19483 | 12033 | -15312 | -3553 | 4521 |
| 1018.5 | 30167 | 9640 | 106 | -1011 | -1788 | 17053 |
| 1021.4 | 117 | 46510 | 7612 | -18816 | -945 | 2335 |
| 1023.7 | 4400 | 56963 | 3282 | -13672 | 3800 | -15831 |
| 1026.1 | 74639 | 18 | 4975 | -298 | 19271 | -1156 |
| 1034.9 | 87255 | 65121 | 102592 | 81737 | -94613 | -75380 |
| 1045.4 | 9529 | 38589 | 8265 | -17859 | -8874 | 19176 |
| 1048.8 | 57152 | 11458 | 12390 | 11915 | 26611 | 25590 |
| 1057.7 | 331 | 232 | 8606 | 1412 | -1689 | -277 |
| 1060.4 | 2921 | 66 | 1367 | -299 | -1998 | 437 |
| 1065.6 | 30670 | 2981 | 6551 | -4419 | 14175 | -9561 |
| 1079.4 | 25886 | 28671 | 497 | 3775 | 3587 | 27243 |
| 1091.1 | 53604 | 4439 | 9729 | -6571 | 22836 | -15425 |
| 1100.2 | 21848 | 8877 | 20959 | 13640 | -21399 | -13926 |
| 1122.7 | 1822 | 4340 | 50423 | 14793 | -9586 | -2812 |
| 1128.1 | 10909 | 71 | 4936 | -593 | -7338 | 882 |
| 1143.2 | 9220 | 5126 | 15190 | 8824 | -11835 | -6875 |
| 1154.4 | 3605 | 2622 | 550 | -1201 | 1408 | -3074 |
| 1169.4 | 84 | 1264 | 7058 | 2987 | -771 | -326 |
| ε∞ | 2.887 | 2.901 | 2.939 | 0.001 | -0.011 | -0.008 |

Each line is a damped oscillator, which adds S/(ω₀² − ω² − iγω) to ε∞. A harmonic calculation gives no γ, so for drawing and tabulating the curves it is set to 3 cm⁻¹ plus 2% of ω₀, which is a setting and not a result. The peaks' heights rest on that, and their areas don't. With the complex index N = √ε, the reflectivity at normal incidence is |(N − 1)/(N + 1)|² and the absorption coefficient is 4πω Im N, with ω in cm⁻¹. Where a line is strong enough for its longitudinal frequency to lie well above it compared with the damping, the real part of the permittivity along its polarisation is negative over much of the range between the two, so light of that polarisation is strongly reflected there (a reststrahlen band), with a peak reflectivity that depends on the assumed damping. The permittivity has off-diagonal entries, which mix the polarisations, so these curves from its diagonal are approximate.

| cm⁻¹ | ε xx (real, imaginary) | ε yy (real, imaginary) | ε zz (real, imaginary) | Reflectivity along x, y, z (%) | Mean absorption (cm⁻¹) |
| --- | --- | --- | --- | --- | --- |
| 15 | 9.93, 0.04 | 8.87, 0.02 | 9.03, 0.02 | 26.9 24.7 25.1 | 0.730 |
| 30 | 10.43, 0.13 | 8.99, 0.03 | 9.15, 0.03 | 27.8 25.0 25.3 | 3.97 |
| 45 | 12.81, 1.02 | 9.29, 0.10 | 9.39, 0.07 | 31.8 25.6 25.8 | 32.2 |
| 60 | 6.83, 0.88 | 9.27, 0.13 | 9.80, 0.12 | 20.2 25.5 26.6 | 52.2 |
| 75 | 10.01, 1.96 | 10.24, 0.41 | 10.81, 0.39 | 27.6 27.5 28.5 | 135 |
| 90 | 8.69, 1.05 | 9.89, 0.67 | 15.12, 4.28 | 24.6 26.8 36.1 | 313 |
| 105 | 9.47, 1.05 | 10.70, 1.09 | 8.21, 1.72 | 26.1 28.4 23.9 | 280 |
| 120 | 9.60, 1.70 | 12.19, 1.94 | 9.01, 0.65 | 26.7 31.2 25.1 | 331 |
| 135 | 8.29, 1.20 | 9.94, 1.99 | 11.69, 2.92 | 23.8 27.5 30.9 | 535 |
| 150 | 10.83, 0.83 | 9.02, 2.15 | 8.45, 1.93 | 28.6 25.9 24.6 | 510 |
| 165 | 11.62, 2.84 | 9.50, 7.82 | 9.08, 3.17 | 30.7 33.7 26.9 | 1461 |
| 180 | 12.08, 4.54 | 8.30, 3.25 | 11.58, 2.91 | 32.6 25.6 30.7 | 1222 |
| 195 | 10.62, 2.51 | 9.37, 2.58 | 8.17, 5.36 | 29.0 26.9 28.5 | 1384 |
| 210 | 10.26, 8.73 | 10.17, 7.05 | 6.87, 4.08 | 35.5 33.1 24.5 | 2695 |
| 225 | 5.55, 5.34 | 11.63, 6.57 | 7.42, 4.53 | 25.7 34.0 26.1 | 2606 |
| 240 | 7.14, 4.07 | 6.66, 12.58 | 9.10, 3.07 | 24.9 40.4 26.8 | 3199 |
| 255 | 14.51, 7.86 | 6.57, 9.08 | 12.09, 8.45 | 37.9 34.4 36.5 | 3925 |
| 270 | 10.84, 6.54 | 5.34, 5.10 | 6.60, 4.98 | 33.2 24.9 25.9 | 3254 |
| 285 | 6.24, 19.17 | 0.91, 7.36 | 8.01, 13.99 | 48.9 34.7 42.3 | 7707 |
| 300 | 7.90, 10.37 | 3.70, 3.64 | 7.60, 3.40 | 36.9 19.0 24.6 | 3854 |
| 315 | -2.41, 13.64 | 6.16, 6.66 | 16.80, 9.99 | 51.3 29.2 41.3 | 6901 |
| 330 | -3.13, 9.57 | 3.35, 7.56 | -8.76, 26.15 | 49.6 31.6 64.7 | 11612 |
| 345 | -4.63, 10.47 | 1.90, 8.16 | -13.10, 9.22 | 54.2 34.8 75.1 | 12213 |
| 360 | -4.95, 2.27 | 2.71, 3.35 | -4.49, 2.06 | 73.3 17.3 72.4 | 8063 |
| 375 | -1.70, 1.48 | 6.70, 7.71 | -0.51, 2.21 | 51.0 31.7 27.1 | 6141 |
| 390 | -1.97, 2.30 | -5.72, 5.57 | -1.78, 2.39 | 46.9 61.7 43.9 | 9378 |
| 405 | -0.89, 0.72 | -1.94, 1.74 | 0.92, 2.60 | 50.1 51.5 16.2 | 5893 |
| 420 | 0.37, 0.52 | 0.02, 1.17 | -1.11, 1.45 | 7.2 17.0 40.5 | 4116 |
| 435 | 1.03, 0.55 | 1.67, 1.56 | 0.67, 0.93 | 1.7 7.8 5.9 | 2378 |
| 450 | 1.57, 0.60 | 1.86, 1.81 | 1.32, 0.72 | 2.5 9.3 2.6 | 2155 |
| 465 | 1.21, 1.27 | 0.46, 1.83 | 1.91, 1.41 | 6.1 14.3 7.1 | 3599 |
| 480 | 1.53, 0.42 | 0.87, 1.16 | 0.86, 1.40 | 1.8 6.4 8.3 | 2681 |
| 495 | 2.01, 0.28 | 1.77, 0.53 | 1.46, 0.51 | 3.2 2.9 1.9 | 1042 |
| 510 | 2.54, 0.24 | 2.89, 0.67 | 2.24, 0.33 | 5.4 7.4 4.2 | 811 |
| 525 | 3.16, 0.37 | 3.68, 3.03 | 2.93, 0.71 | 8.0 16.8 7.6 | 2304 |
| 540 | 4.04, 1.34 | 1.46, 1.90 | 3.03, 1.13 | 12.7 10.0 8.9 | 3015 |
| 555 | 2.42, 1.83 | 1.55, 1.27 | 2.67, 1.37 | 9.9 6.0 8.6 | 3348 |
| 570 | 3.14, 1.86 | 2.09, 0.94 | 2.79, 1.20 | 11.6 5.3 8.4 | 2801 |
| 585 | 1.74, 1.30 | 2.30, 1.42 | 3.12, 1.28 | 6.3 7.9 9.6 | 3114 |
| 600 | 2.75, 1.25 | 2.30, 1.44 | 3.76, 2.60 | 8.4 7.9 15.4 | 3666 |
| 615 | 2.06, 1.39 | 1.91, 1.12 | 2.24, 2.07 | 7.2 5.6 10.9 | 3828 |
| 630 | 1.70, 1.17 | 1.43, 1.16 | 0.99, 2.59 | 5.5 5.2 15.8 | 4806 |
| 645 | 2.10, 0.72 | 1.78, 0.35 | 1.19, 1.02 | 4.6 2.4 4.5 | 2190 |
| 660 | 2.08, 0.68 | 2.16, 0.19 | 1.59, 0.43 | 4.4 3.7 2.0 | 1295 |
| 675 | 2.24, 0.24 | 2.43, 0.12 | 2.03, 0.21 | 4.1 4.8 3.2 | 545 |
| 690 | 2.55, 0.14 | 2.64, 0.10 | 2.35, 0.14 | 5.3 5.7 4.5 | 348 |
| 705 | 2.77, 0.11 | 2.83, 0.09 | 2.58, 0.11 | 6.2 6.5 5.5 | 279 |
| 720 | 2.95, 0.09 | 2.99, 0.09 | 2.78, 0.10 | 7.0 7.1 6.3 | 248 |
| 735 | 3.11, 0.09 | 3.14, 0.08 | 2.96, 0.09 | 7.7 7.8 7.0 | 236 |
| 750 | 3.27, 0.09 | 3.29, 0.09 | 3.12, 0.09 | 8.3 8.4 7.7 | 235 |
| 765 | 3.43, 0.09 | 3.43, 0.09 | 3.27, 0.09 | 8.9 9.0 8.3 | 242 |
| 780 | 3.58, 0.10 | 3.59, 0.10 | 3.43, 0.10 | 9.5 9.5 8.9 | 256 |
| 795 | 3.75, 0.11 | 3.74, 0.11 | 3.58, 0.10 | 10.2 10.2 9.5 | 279 |
| 810 | 3.93, 0.13 | 3.91, 0.12 | 3.75, 0.11 | 10.9 10.8 10.2 | 311 |
| 825 | 4.14, 0.15 | 4.10, 0.14 | 3.92, 0.13 | 11.6 11.5 10.8 | 356 |
| 840 | 4.38, 0.19 | 4.32, 0.16 | 4.12, 0.14 | 12.5 12.3 11.6 | 418 |
| 855 | 4.67, 0.24 | 4.56, 0.20 | 4.34, 0.17 | 13.5 13.2 12.4 | 509 |
| 870 | 5.05, 0.33 | 4.87, 0.25 | 4.60, 0.21 | 14.8 14.2 13.3 | 649 |
| 885 | 5.58, 0.52 | 5.25, 0.34 | 4.91, 0.26 | 16.5 15.4 14.3 | 892 |
| 900 | 6.40, 1.02 | 5.76, 0.52 | 5.30, 0.34 | 19.2 17.1 15.6 | 1439 |
| 915 | 7.10, 2.92 | 6.32, 1.05 | 5.82, 0.48 | 23.0 19.0 17.2 | 3240 |
| 930 | 4.96, 4.36 | 6.66, 1.25 | 6.51, 0.75 | 22.5 20.0 19.3 | 5045 |
| 945 | 4.22, 2.46 | 7.99, 2.09 | 7.55, 1.24 | 15.9 23.8 22.2 | 4622 |
| 960 | 5.28, 2.70 | 7.66, 4.57 | 9.09, 2.70 | 18.8 26.5 26.5 | 7265 |
| 975 | 6.46, 3.91 | 8.24, 5.06 | 10.07, 6.66 | 23.5 28.1 32.5 | 10559 |
| 990 | 4.05, 5.77 | 7.23, 8.19 | 6.27, 9.33 | 26.2 32.9 34.8 | 17252 |
| 1005 | 4.04, 4.28 | 5.22, 11.49 | 2.36, 11.71 | 21.4 39.0 41.5 | 21352 |
| 1020 | 4.93, 6.69 | -0.44, 10.67 | -1.05, 7.06 | 28.8 44.2 40.0 | 24275 |
| 1035 | 1.11, 8.03 | -2.99, 7.71 | -1.46, 6.81 | 35.9 48.1 41.2 | 27293 |
| 1050 | -0.91, 5.86 | -3.77, 4.59 | -2.44, 3.82 | 37.2 53.8 46.0 | 26036 |
| 1065 | -0.70, 4.08 | -2.34, 2.41 | -1.46, 2.19 | 32.4 50.6 40.7 | 20847 |
| 1080 | -0.32, 3.74 | -1.61, 2.23 | -0.25, 1.54 | 29.0 42.6 22.5 | 17443 |
| 1095 | -1.36, 3.63 | -1.34, 1.46 | 0.41, 1.90 | 37.0 45.0 15.1 | 17352 |
| 1110 | -1.50, 1.86 | -0.86, 0.90 | 0.54, 1.97 | 43.5 43.8 14.4 | 15274 |
| 1125 | -0.71, 1.30 | -0.35, 0.67 | -0.10, 2.53 | 33.3 32.1 23.1 | 13855 |
| 1140 | -0.43, 1.02 | 0.01, 0.57 | -0.44, 1.54 | 28.8 18.5 26.2 | 11536 |
| 1155 | -0.23, 0.67 | 0.19, 0.45 | -0.23, 0.88 | 27.2 12.1 24.2 | 8841 |
| 1170 | 0.12, 0.37 | 0.42, 0.30 | 0.10, 0.63 | 16.0 5.1 14.7 | 5415 |
| 1185 | 0.44, 0.24 | 0.65, 0.20 | 0.36, 0.35 | 4.4 1.5 6.8 | 2810 |
| 1200 | 0.69, 0.18 | 0.85, 0.15 | 0.65, 0.22 | 1.1 0.3 1.6 | 1619 |
| 1215 | 0.89, 0.14 | 1.01, 0.12 | 0.87, 0.16 | 0.2 0.1 0.3 | 1116 |
| 1230 | 1.05, 0.12 | 1.15, 0.10 | 1.05, 0.13 | 0.1 0.2 0.1 | 844 |
| 1245 | 1.19, 0.10 | 1.27, 0.08 | 1.20, 0.10 | 0.2 0.4 0.3 | 673 |
| 1260 | 1.30, 0.08 | 1.37, 0.07 | 1.32, 0.09 | 0.5 0.6 0.5 | 555 |
| 1275 | 1.40, 0.07 | 1.46, 0.06 | 1.42, 0.08 | 0.7 0.9 0.8 | 469 |
| 1290 | 1.49, 0.06 | 1.54, 0.06 | 1.51, 0.07 | 1.0 1.2 1.1 | 404 |
| 1305 | 1.57, 0.06 | 1.61, 0.05 | 1.59, 0.06 | 1.3 1.4 1.4 | 354 |
| 1320 | 1.64, 0.05 | 1.68, 0.05 | 1.67, 0.05 | 1.5 1.7 1.6 | 313 |
| 1335 | 1.70, 0.04 | 1.74, 0.04 | 1.73, 0.05 | 1.7 1.9 1.9 | 279 |
| 1350 | 1.76, 0.04 | 1.79, 0.04 | 1.79, 0.04 | 2.0 2.1 2.1 | 252 |
| 1365 | 1.81, 0.04 | 1.84, 0.03 | 1.84, 0.04 | 2.2 2.3 2.3 | 228 |
| 1380 | 1.85, 0.03 | 1.88, 0.03 | 1.89, 0.03 | 2.3 2.5 2.5 | 208 |

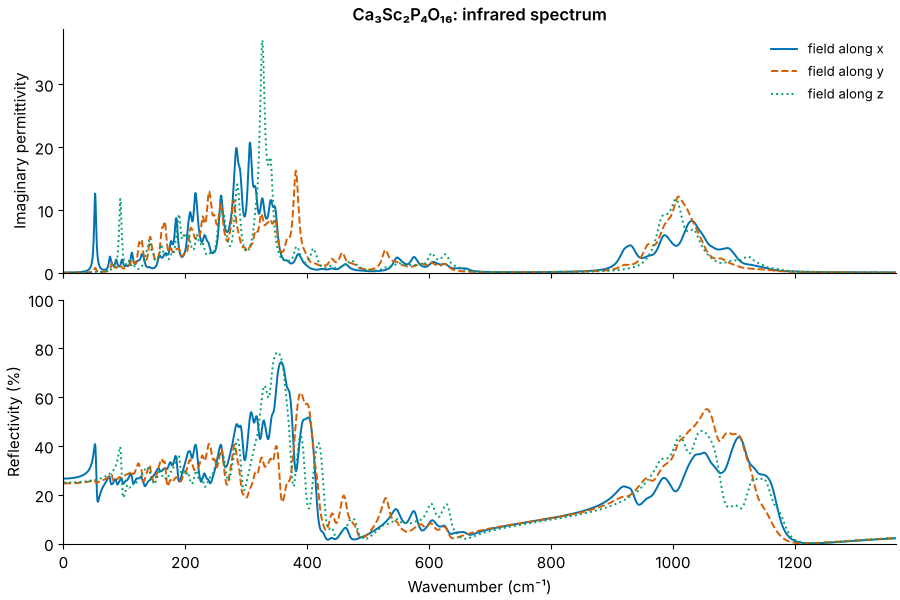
The imaginary permittivity (top) and the reflectivity at normal incidence (bottom) of polymorph F1 of Ca3Sc2P4O16, for light polarised along each Cartesian axis. Each line has an assumed width of 3 cm⁻¹ plus 2% of its frequency.

Without damping, the widest bands of negative permittivity are 1100–1121 cm⁻¹ along x; 1100–1119 cm⁻¹ along y; 340–366 cm⁻¹ along z. Any weak mode's break ends a band here, so these bands can be much narrower than those in the polariton calculation.

## Error bars

The whole strength is 20673 ± 206 km/mol per formula unit. Worked out again, it changes by 205.1 with the Born charges raised by the program's estimate of their error. With the field's response in HSE06 instead it is 20199 km/mol per formula unit, which the error bar leaves out.

The error bars are numerical, and rounded up. They leave out the functional's own error, which is usually the larger, and all effects of temperature.

## Limits

Widths are assumed. Overtones, combinations, free carriers and the shifts that a powder's grains cause are left out.
